# Thermoelectric transport: MnSnOF6, polymorph S3

The bands are VASP's, in r²SCAN, with a Hubbard U where the polymorph has one.

The nominal charges in MnSnOF6 are Mn +4, Sn +4, O -2 and F -1.

## Thermoelectric transport in MnSnOF6 (S3)

State S3 stands for the polymorph. Values are also given for S2, which has no share of its own. The bands, and any rates of scattering, are those of the calculation of the carriers.

## Ordering S3

### From the bands alone

The Seebeck coefficient S is the mean entropy that a carrier takes with it, over its charge. It depends on how the time between collisions changes with energy, and not on its size, so with few carriers, all of one kind, the bands nearly settle it. Rigid bands are filled to each doping. Two simple models show how much it hangs on the scattering: one time for all carriers, and a rate in proportion to the density of states, as sound waves give. σ/τ is the conductivity for each second of that one time. A mean S is tr(σS)/tr σ, in which each direction counts by its conductivity, so off-diagonal terms can put it outside the three entries shown. The second model's rate can turn the sign of S, which is that model's doing and no prediction. Where heat excites about as many carriers as the doping gives, electrons and holes cancel in S, which then hangs on the gap and on the ratio of their times.

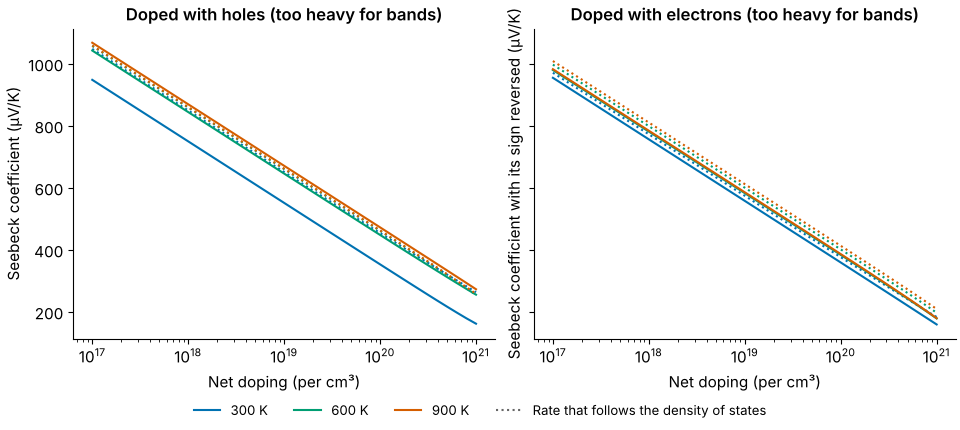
The Seebeck coefficient of state S3 of MnSnOF6 from its bands alone, for grains side by side. Solid lines give every carrier the same time between collisions, and dotted ones a rate of scattering in proportion to the density of states. Where the carriers are too heavy for bands, the values are only formal.

With holes, which are too heavy for band transport, so that these are formal values, BoltzTraP2's sums give the following, with S in μV/K:

| T (K) | Net doping per cm³ | Fermi level into the band (eV) | S xx | S yy | S zz | Mean S | Mean S in the second model | σ/τ (S/(m s)) |
| --- | --- | --- | --- | --- | --- | --- | --- | --- |
| 300 | 10¹⁷ | −0.249 | +953 | +943 | +875 | +948 | +1048 | 4.50×10¹³ |
| 300 | 3×10¹⁷ | −0.221 | +858 | +848 | +780 | +853 | +953 | 1.35×10¹⁴ |
| 300 | 10¹⁸ | −0.190 | +755 | +745 | +677 | +750 | +849 | 4.50×10¹⁴ |
| 300 | 3×10¹⁸ | −0.161 | +660 | +650 | +582 | +655 | +755 | 1.35×10¹⁵ |
| 300 | 10¹⁹ | −0.130 | +556 | +546 | +478 | +551 | +651 | 4.49×10¹⁵ |
| 300 | 3×10¹⁹ | −0.102 | +462 | +452 | +383 | +457 | +557 | 1.34×10¹⁶ |
| 300 | 10²⁰ | −0.070 | +358 | +348 | +278 | +353 | +454 | 4.41×10¹⁶ |
| 300 | 3×10²⁰ | −0.040 | +264 | +255 | +180 | +259 | +362 | 1.27×10¹⁷ |
| 300 | 10²¹ | −0.002 | +164 | +160 | +64 | +162 | +263 | 3.67×10¹⁷ |
| 600 | 10¹⁷ | −0.527 | +1042 | +1043 | +930 | +1043 | +1057 | 4.04×10¹³ |
| 600 | 3×10¹⁷ | −0.471 | +947 | +949 | +836 | +948 | +963 | 1.21×10¹⁴ |
| 600 | 10¹⁸ | −0.408 | +844 | +845 | +732 | +844 | +859 | 4.04×10¹⁴ |
| 600 | 3×10¹⁸ | −0.351 | +749 | +750 | +637 | +750 | +764 | 1.21×10¹⁵ |
| 600 | 10¹⁹ | −0.289 | +645 | +647 | +533 | +646 | +660 | 4.04×10¹⁵ |
| 600 | 3×10¹⁹ | −0.232 | +551 | +552 | +439 | +551 | +566 | 1.21×10¹⁶ |
| 600 | 10²⁰ | −0.169 | +447 | +449 | +335 | +448 | +461 | 4.03×10¹⁶ |
| 600 | 3×10²⁰ | −0.110 | +354 | +356 | +240 | +355 | +365 | 1.20×10¹⁷ |
| 600 | 10²¹ | −0.039 | +254 | +257 | +137 | +255 | +254 | 4.00×10¹⁷ |
| 900 | 10¹⁷ | −0.815 | +1067 | +1069 | +987 | +1068 | +1059 | 4.32×10¹³ |
| 900 | 3×10¹⁷ | −0.730 | +972 | +975 | +892 | +973 | +964 | 1.29×10¹⁴ |
| 900 | 10¹⁸ | −0.636 | +868 | +871 | +789 | +869 | +860 | 4.32×10¹⁴ |
| 900 | 3×10¹⁸ | −0.551 | +774 | +776 | +694 | +775 | +766 | 1.29×10¹⁵ |
| 900 | 10¹⁹ | −0.458 | +670 | +672 | +590 | +671 | +662 | 4.32×10¹⁵ |
| 900 | 3×10¹⁹ | −0.372 | +575 | +578 | +496 | +576 | +567 | 1.30×10¹⁶ |
| 900 | 10²⁰ | −0.278 | +471 | +474 | +393 | +472 | +463 | 4.32×10¹⁶ |
| 900 | 3×10²⁰ | −0.190 | +376 | +379 | +299 | +378 | +367 | 1.30×10¹⁷ |
| 900 | 10²¹ | −0.087 | +272 | +274 | +203 | +273 | +258 | 4.39×10¹⁷ |

With four different tenths of the k-points left out of the fit, the mean S at 300 K and 10¹⁹ holes per cm³ is +551.3, +551.3, +550.6 and +551.1.

With electrons, which are too heavy for band transport, so that these are formal values, BoltzTraP2's sums give the following, with S in μV/K:

| T (K) | Net doping per cm³ | Fermi level into the band (eV) | S xx | S yy | S zz | Mean S | Mean S in the second model | σ/τ (S/(m s)) |
| --- | --- | --- | --- | --- | --- | --- | --- | --- |
| 300 | 10¹⁷ | −0.251 | −935 | −985 | −962 | −955 | −971 | 5.14×10¹³ |
| 300 | 3×10¹⁷ | −0.222 | −841 | −891 | −868 | −860 | −876 | 1.54×10¹⁴ |
| 300 | 10¹⁸ | −0.191 | −737 | −787 | −764 | −756 | −773 | 5.14×10¹⁴ |
| 300 | 3×10¹⁸ | −0.163 | −642 | −692 | −669 | −662 | −678 | 1.54×10¹⁵ |
| 300 | 10¹⁹ | −0.131 | −538 | −588 | −565 | −558 | −574 | 5.14×10¹⁵ |
| 300 | 3×10¹⁹ | −0.103 | −443 | −494 | −470 | −463 | −480 | 1.54×10¹⁶ |
| 300 | 10²⁰ | −0.071 | −339 | −391 | −366 | −359 | −376 | 5.06×10¹⁶ |
| 300 | 3×10²⁰ | −0.041 | −242 | −297 | −269 | −264 | −283 | 1.47×10¹⁷ |
| 300 | 10²¹ | −0.005 | −132 | −197 | −157 | −159 | −183 | 4.40×10¹⁷ |
| 600 | 10¹⁷ | −0.533 | −958 | −1003 | −972 | −980 | −997 | 3.32×10¹³ |
| 600 | 3×10¹⁷ | −0.476 | −863 | −908 | −878 | −885 | −903 | 9.95×10¹³ |
| 600 | 10¹⁸ | −0.414 | −759 | −804 | −774 | −781 | −799 | 3.32×10¹⁴ |
| 600 | 3×10¹⁸ | −0.357 | −664 | −710 | −679 | −687 | −704 | 9.95×10¹⁴ |
| 600 | 10¹⁹ | −0.294 | −561 | −606 | −575 | −583 | −600 | 3.31×10¹⁵ |
| 600 | 3×10¹⁹ | −0.237 | −466 | −511 | −481 | −488 | −506 | 9.92×10¹⁵ |
| 600 | 10²⁰ | −0.174 | −361 | −407 | −376 | −384 | −401 | 3.28×10¹⁶ |
| 600 | 3×10²⁰ | −0.116 | −265 | −311 | −280 | −288 | −306 | 9.66×10¹⁶ |
| 600 | 10²¹ | −0.046 | −155 | −201 | −169 | −179 | −197 | 2.99×10¹⁷ |
| 900 | 10¹⁷ | −0.820 | −965 | −997 | −1055 | −982 | −1009 | 2.48×10¹³ |
| 900 | 3×10¹⁷ | −0.735 | −870 | −903 | −960 | −888 | −914 | 7.43×10¹³ |
| 900 | 10¹⁸ | −0.641 | −767 | −799 | −857 | −784 | −810 | 2.48×10¹⁴ |
| 900 | 3×10¹⁸ | −0.556 | −672 | −704 | −762 | −689 | −716 | 7.43×10¹⁴ |
| 900 | 10¹⁹ | −0.463 | −568 | −600 | −658 | −586 | −612 | 2.48×10¹⁵ |
| 900 | 3×10¹⁹ | −0.377 | −473 | −506 | −564 | −491 | −517 | 7.41×10¹⁵ |
| 900 | 10²⁰ | −0.283 | −369 | −401 | −461 | −386 | −413 | 2.45×10¹⁶ |
| 900 | 3×10²⁰ | −0.195 | −272 | −305 | −368 | −290 | −317 | 7.22×10¹⁶ |
| 900 | 10²¹ | −0.093 | −161 | −193 | −274 | −179 | −209 | 2.24×10¹⁷ |

With four different tenths of the k-points left out of the fit, the mean S at 300 K and 10¹⁹ electrons per cm³ is −557.9, −557.7, −557.9 and −557.7.

## Ordering S2

### From the bands alone

The Seebeck coefficient S is the mean entropy that a carrier takes with it, over its charge. It depends on how the time between collisions changes with energy, and not on its size, so with few carriers, all of one kind, the bands nearly settle it. Rigid bands are filled to each doping. Two simple models show how much it hangs on the scattering: one time for all carriers, and a rate in proportion to the density of states, as sound waves give. σ/τ is the conductivity for each second of that one time. A mean S is tr(σS)/tr σ, in which each direction counts by its conductivity, so off-diagonal terms can put it outside the three entries shown. The second model's rate can turn the sign of S, which is that model's doing and no prediction. Where heat excites about as many carriers as the doping gives, electrons and holes cancel in S, which then hangs on the gap and on the ratio of their times.

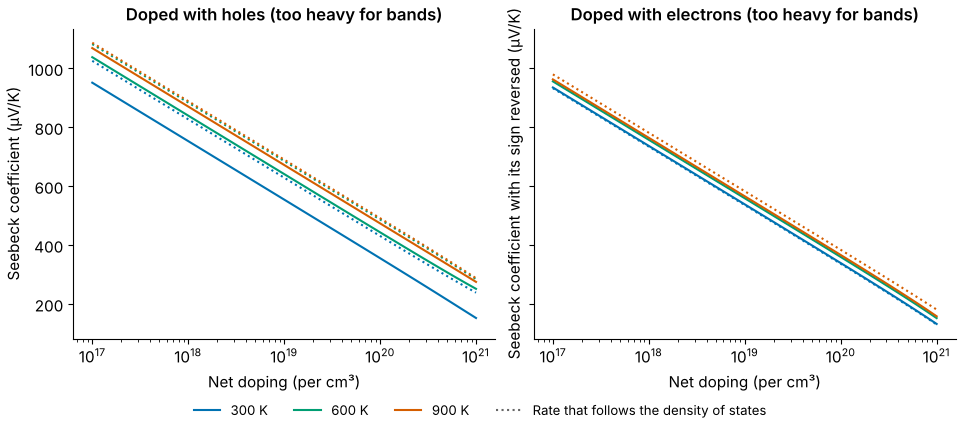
The Seebeck coefficient of state S2 of MnSnOF6 (S3) from its bands alone, for grains side by side. Solid lines give every carrier the same time between collisions, and dotted ones a rate of scattering in proportion to the density of states. Where the carriers are too heavy for bands, the values are only formal.

With holes, which are too heavy for band transport, so that these are formal values, BoltzTraP2's sums give the following, with S in μV/K:

| T (K) | Net doping per cm³ | Fermi level into the band (eV) | S xx | S yy | S zz | Mean S | Mean S in the second model | σ/τ (S/(m s)) |
| --- | --- | --- | --- | --- | --- | --- | --- | --- |
| 300 | 10¹⁷ | −0.254 | +942 | +972 | +887 | +952 | +1026 | 3.61×10¹³ |
| 300 | 3×10¹⁷ | −0.226 | +847 | +877 | +793 | +857 | +931 | 1.08×10¹⁴ |
| 300 | 10¹⁸ | −0.195 | +743 | +773 | +689 | +753 | +827 | 3.61×10¹⁴ |
| 300 | 3×10¹⁸ | −0.167 | +649 | +679 | +594 | +659 | +733 | 1.08×10¹⁵ |
| 300 | 10¹⁹ | −0.135 | +545 | +575 | +490 | +555 | +629 | 3.61×10¹⁵ |
| 300 | 3×10¹⁹ | −0.107 | +450 | +480 | +395 | +460 | +535 | 1.08×10¹⁶ |
| 300 | 10²⁰ | −0.075 | +346 | +376 | +290 | +356 | +431 | 3.56×10¹⁶ |
| 300 | 3×10²⁰ | −0.045 | +249 | +280 | +193 | +260 | +338 | 1.04×10¹⁷ |
| 300 | 10²¹ | −0.007 | +142 | +172 | +78 | +153 | +239 | 3.11×10¹⁷ |
| 600 | 10¹⁷ | −0.531 | +1024 | +1060 | +949 | +1038 | +1083 | 3.24×10¹³ |
| 600 | 3×10¹⁷ | −0.474 | +930 | +965 | +854 | +944 | +988 | 9.71×10¹³ |
| 600 | 10¹⁸ | −0.412 | +826 | +861 | +751 | +840 | +884 | 3.24×10¹⁴ |
| 600 | 3×10¹⁸ | −0.355 | +731 | +767 | +656 | +745 | +790 | 9.71×10¹⁴ |
| 600 | 10¹⁹ | −0.293 | +628 | +663 | +552 | +641 | +686 | 3.24×10¹⁵ |
| 600 | 3×10¹⁹ | −0.236 | +533 | +568 | +458 | +547 | +591 | 9.70×10¹⁵ |
| 600 | 10²⁰ | −0.173 | +430 | +465 | +354 | +444 | +487 | 3.23×10¹⁶ |
| 600 | 3×10²⁰ | −0.114 | +336 | +371 | +260 | +350 | +392 | 9.64×10¹⁶ |
| 600 | 10²¹ | −0.042 | +238 | +271 | +161 | +252 | +285 | 3.19×10¹⁷ |
| 900 | 10¹⁷ | −0.818 | +1059 | +1083 | +1017 | +1069 | +1087 | 3.50×10¹³ |
| 900 | 3×10¹⁷ | −0.732 | +964 | +988 | +922 | +974 | +993 | 1.05×10¹⁴ |
| 900 | 10¹⁸ | −0.639 | +860 | +884 | +819 | +871 | +889 | 3.50×10¹⁴ |
| 900 | 3×10¹⁸ | −0.554 | +766 | +790 | +724 | +776 | +794 | 1.05×10¹⁵ |
| 900 | 10¹⁹ | −0.460 | +662 | +686 | +620 | +672 | +690 | 3.50×10¹⁵ |
| 900 | 3×10¹⁹ | −0.375 | +567 | +591 | +526 | +578 | +596 | 1.05×10¹⁶ |
| 900 | 10²⁰ | −0.280 | +464 | +487 | +423 | +474 | +492 | 3.50×10¹⁶ |
| 900 | 3×10²⁰ | −0.193 | +369 | +392 | +331 | +379 | +396 | 1.05×10¹⁷ |
| 900 | 10²¹ | −0.089 | +266 | +287 | +236 | +275 | +288 | 3.57×10¹⁷ |

With four different tenths of the k-points left out of the fit, the mean S at 300 K and 10¹⁹ holes per cm³ is +554.2, +554.9, +554.7 and +555.0.

With electrons, which are too heavy for band transport, so that these are formal values, BoltzTraP2's sums give the following, with S in μV/K:

| T (K) | Net doping per cm³ | Fermi level into the band (eV) | S xx | S yy | S zz | Mean S | Mean S in the second model | σ/τ (S/(m s)) |
| --- | --- | --- | --- | --- | --- | --- | --- | --- |
| 300 | 10¹⁷ | −0.253 | −969 | −929 | −892 | −935 | −933 | 6.23×10¹³ |
| 300 | 3×10¹⁷ | −0.224 | −874 | −835 | −797 | −841 | −838 | 1.87×10¹⁴ |
| 300 | 10¹⁸ | −0.193 | −770 | −731 | −694 | −737 | −734 | 6.23×10¹⁴ |
| 300 | 3×10¹⁸ | −0.165 | −676 | −636 | −599 | −642 | −640 | 1.87×10¹⁵ |
| 300 | 10¹⁹ | −0.133 | −572 | −532 | −495 | −538 | −536 | 6.22×10¹⁵ |
| 300 | 3×10¹⁹ | −0.105 | −477 | −437 | −400 | −444 | −441 | 1.86×10¹⁶ |
| 300 | 10²⁰ | −0.073 | −372 | −333 | −296 | −339 | −337 | 6.11×10¹⁶ |
| 300 | 3×10²⁰ | −0.043 | −275 | −236 | −199 | −243 | −240 | 1.76×10¹⁷ |
| 300 | 10²¹ | −0.007 | −162 | −126 | −87 | −132 | −131 | 5.04×10¹⁷ |
| 600 | 10¹⁷ | −0.537 | −970 | −953 | −929 | −956 | −958 | 3.12×10¹³ |
| 600 | 3×10¹⁷ | −0.480 | −875 | −858 | −834 | −861 | −864 | 9.35×10¹³ |
| 600 | 10¹⁸ | −0.418 | −771 | −755 | −731 | −758 | −760 | 3.12×10¹⁴ |
| 600 | 3×10¹⁸ | −0.361 | −677 | −660 | −636 | −663 | −665 | 9.34×10¹⁴ |
| 600 | 10¹⁹ | −0.299 | −573 | −556 | −532 | −559 | −561 | 3.11×10¹⁵ |
| 600 | 3×10¹⁹ | −0.242 | −478 | −461 | −437 | −464 | −467 | 9.30×10¹⁵ |
| 600 | 10²⁰ | −0.179 | −374 | −357 | −333 | −360 | −362 | 3.06×10¹⁶ |
| 600 | 3×10²⁰ | −0.121 | −277 | −260 | −236 | −263 | −266 | 8.89×10¹⁶ |
| 600 | 10²¹ | −0.052 | −164 | −149 | −124 | −152 | −156 | 2.62×10¹⁷ |
| 900 | 10¹⁷ | −0.826 | −971 | −961 | −985 | −963 | −980 | 2.04×10¹³ |
| 900 | 3×10¹⁷ | −0.741 | −876 | −866 | −891 | −868 | −885 | 6.12×10¹³ |
| 900 | 10¹⁸ | −0.648 | −772 | −762 | −787 | −764 | −782 | 2.04×10¹⁴ |
| 900 | 3×10¹⁸ | −0.562 | −678 | −668 | −692 | −670 | −687 | 6.12×10¹⁴ |
| 900 | 10¹⁹ | −0.469 | −574 | −564 | −589 | −566 | −583 | 2.04×10¹⁵ |
| 900 | 3×10¹⁹ | −0.384 | −479 | −469 | −494 | −471 | −488 | 6.10×10¹⁵ |
| 900 | 10²⁰ | −0.289 | −375 | −365 | −390 | −367 | −384 | 2.01×10¹⁶ |
| 900 | 3×10²⁰ | −0.202 | −278 | −268 | −297 | −270 | −288 | 5.85×10¹⁶ |
| 900 | 10²¹ | −0.100 | −166 | −156 | −199 | −158 | −181 | 1.74×10¹⁷ |

With four different tenths of the k-points left out of the fit, the mean S at 300 K and 10¹⁹ electrons per cm³ is −538.4, −538.4, −538.4 and −538.1.

### Limits

The error bar on a Seebeck coefficient from the bands alone is its largest change when a tenth of the k-points is left out of the fit. That covers the sampling alone, and not the functional or the model. U − J is 1.7 eV on Mn d, as fixed by matching HSE06's moment in this compound. For S3: The moments were started opposed, as in the lowest of the calculated orders that fit this cell, and the cell ended with 2.0 μB. That state is kept at every temperature. That parts the two spins' edges by 128 meV for holes and 668 meV for electrons. For S2: The moments were started opposed, as in the lowest of the calculated orders that fit this cell, and the cell ended with 2.0 μB. That state is kept at every temperature. That parts the two spins' edges by 133 meV for holes and 717 meV for electrons. Once heat disorders the moments both spins would count alike, which can double a band's effective density of states and add up to (k/e) ln 2 to the size of its Seebeck coefficient. Any open shell's filling is the one in which the run settled, and wasn't compared with others. No power factor is given. Moments that heat has disordered would scatter the carriers and change their bands, which this calculation leaves out. The holes are so heavy that they may hop, and the Seebeck coefficient of a band then doesn't apply. The electrons are so heavy that they may hop, and the Seebeck coefficient of a band then doesn't apply. The bands are taken as rigid, and as they are at 0 K. Whether the crystal can be doped so far, or survives these temperatures, isn't decided here.
